# The orderings of MgGa2Ge20 on framework F1

MgGa2Ge20 is treated as an alloy, with no charges. This lists ways in which its elements can be arranged on one framework, each relaxed, atoms and cell together. These energies come from a learned interatomic potential, not from DFT, and are for static structures at zero pressure.

Framework F1 was taken from state S1. In its cell of 46 atoms, Ga and Ge share sites, which gives 135751 arrangements. With the shared sites taken as alike it has space group R3m, and 4 symmetry operations map the cell on itself. 1671 distinct ones were relaxed. A lattice cluster expansion proposed most of them, by importance sampling, but every energy is the potential's own. In 196 the atoms left the framework as they relaxed.

The mean cell, in Å and degrees: a 4.035, b 7.032, c 36.607, α 93.6, β 89.8, γ 90.0
Its other atoms, in fractional coordinates:
Mg 0.493 0.405 0.719
Mg 0.999 0.899 0.719
The shared sites:
1 0.505 0.183 0.051
2 0.500 0.243 0.231
3 0.996 0.462 0.387
4 0.493 0.334 0.499
5 0.989 0.226 0.679
6 0.510 0.119 0.852
7 0.010 0.255 0.759
8 0.491 0.030 0.587
9 0.994 0.159 0.477
10 0.489 0.052 0.655
11 0.491 0.356 0.566
12 0.509 0.095 0.784
13 0.508 0.481 0.940
14 0.509 0.459 0.872
15 0.005 0.344 0.029
16 0.498 0.265 0.298
17 0.007 0.321 0.962
18 0.000 0.068 0.208
19 0.002 0.046 0.141
20 0.503 0.206 0.118
21 0.995 0.137 0.410
22 0.998 0.441 0.320
23 0.004 0.683 0.051
24 0.000 0.742 0.231
25 0.496 0.962 0.388
26 0.993 0.834 0.499
27 0.489 0.727 0.678
28 0.010 0.618 0.852
29 0.512 0.755 0.759
30 0.991 0.529 0.587
31 0.494 0.659 0.477
32 0.990 0.551 0.655
33 0.991 0.855 0.566
34 0.011 0.595 0.784
35 0.007 0.982 0.940
36 0.009 0.958 0.872
37 0.505 0.844 0.029
38 0.998 0.765 0.298
39 0.507 0.821 0.962
40 0.500 0.568 0.208
41 0.502 0.545 0.141
42 0.003 0.706 0.118
43 0.495 0.637 0.410
44 0.498 0.940 0.320

Each line gives the elements on the shared sites in that order, the space group before relaxing if it isn't P1, the number of arrangements that symmetry makes the same as this one, the relaxed volume in Å³/atom, and the energy in meV per atom above the lowest state of MgGa2Ge20 that the search found. These are the 100 lowest of the 1671, in no order.

Ge Ge Ge Ge Ge Ge Ga Ge Ge Ga Ge Ge Ge Ge Ge Ge Ge Ge Ge Ge Ge Ge Ge Ge Ge Ge Ga Ge Ge Ge Ge Ga Ge Ge Ge Ge Ge Ge Ge Ge Ge Ge Ge Ge, Pm, ×2, 22.25, +13.6
Ge Ge Ge Ge Ge Ga Ge Ge Ge Ga Ge Ga Ge Ge Ge Ge Ge Ge Ge Ge Ge Ge Ge Ge Ge Ge Ge Ge Ge Ge Ge Ge Ge Ga Ge Ge Ge Ge Ge Ge Ge Ge Ge Ge, Pm, ×2, 22.34, +19.7
Ge Ge Ge Ge Ga Ge Ge Ge Ge Ga Ge Ge Ge Ge Ge Ge Ge Ge Ge Ge Ge Ge Ge Ge Ge Ge Ge Ge Ge Ge Ge Ga Ge Ga Ge Ge Ge Ge Ge Ge Ge Ge Ge Ge, Pm, ×2, 22.26, +12.5
Ge Ge Ge Ge Ga Ge Ga Ge Ge Ge Ge Ge Ge Ge Ge Ge Ge Ge Ge Ge Ge Ge Ge Ge Ge Ge Ga Ge Ga Ge Ge Ge Ge Ge Ge Ge Ge Ge Ge Ge Ge Ge Ge Ge, R3m, ×1, 22.18, +11.6
Ge Ge Ge Ge Ge Ga Ge Ge Ge Ge Ge Ga Ge Ge Ge Ge Ge Ge Ge Ge Ge Ge Ge Ge Ge Ge Ge Ge Ge Ge Ge Ga Ge Ga Ge Ge Ge Ge Ge Ge Ge Ge Ge Ge, Pm, ×2, 22.33, +20.1
Ge Ge Ge Ge Ge Ga Ge Ge Ge Ga Ge Ga Ge Ge Ge Ge Ge Ge Ge Ge Ge Ge Ge Ge Ge Ge Ge Ge Ge Ge Ge Ga Ge Ge Ge Ge Ge Ge Ge Ge Ge Ge Ge Ge, Pm, ×2, 22.32, +17.7
Ge Ge Ge Ge Ga Ge Ge Ge Ge Ge Ge Ge Ge Ge Ge Ge Ge Ge Ge Ge Ge Ge Ge Ge Ge Ge Ga Ga Ga Ge Ge Ge Ge Ge Ge Ge Ge Ge Ge Ge Ge Ge Ge Ge, Pm, ×2, 22.25, +20.5
Ge Ge Ge Ge Ga Ge Ge Ge Ge Ga Ge Ge Ge Ge Ge Ge Ge Ge Ge Ge Ge Ge Ge Ge Ge Ge Ga Ge Ge Ge Ge Ga Ge Ge Ge Ge Ge Ge Ge Ge Ge Ge Ge Ge, R3m, ×1, 22.24, +21.9
Ge Ge Ge Ge Ge Ge Ga Ge Ge Ga Ge Ge Ge Ge Ge Ge Ge Ge Ge Ge Ge Ge Ge Ge Ge Ge Ge Ge Ge Ge Ge Ga Ge Ga Ge Ge Ge Ge Ge Ge Ge Ge Ge Ge, Pm, ×2, 22.24, +4.7
Ge Ge Ge Ge Ge Ge Ge Ge Ge Ge Ge Ge Ge Ge Ge Ge Ge Ge Ge Ge Ge Ge Ge Ge Ge Ge Ga Ge Ga Ge Ge Ga Ge Ga Ge Ge Ge Ge Ge Ge Ge Ge Ge Ge, Pm, ×2, 22.26, +21.5
Ge Ge Ge Ge Ga Ge Ga Ge Ge Ga Ge Ge Ge Ge Ge Ge Ge Ge Ge Ge Ge Ge Ge Ge Ge Ge Ge Ge Ga Ge Ge Ge Ge Ge Ge Ge Ge Ge Ge Ge Ge Ge Ge Ge, Pm, ×2, 22.23, +14.9
Ge Ge Ge Ge Ge Ge Ge Ge Ge Ga Ge Ge Ge Ge Ge Ge Ge Ge Ge Ge Ge Ge Ge Ge Ge Ge Ge Ge Ge Ge Ge Ga Ga Ga Ge Ge Ge Ge Ge Ge Ge Ge Ge Ge, Pm, ×2, 22.33, +21.0
Ge Ge Ge Ge Ga Ge Ge Ge Ge Ga Ge Ge Ge Ge Ge Ge Ge Ge Ge Ge Ge Ge Ge Ge Ge Ge Ga Ge Ge Ge Ge Ge Ge Ga Ge Ge Ge Ge Ge Ge Ge Ge Ge Ge, Pm, ×2, 22.24, +13.7
Ge Ge Ge Ge Ge Ge Ge Ge Ge Ga Ge Ge Ge Ge Ge Ge Ge Ge Ge Ge Ge Ge Ge Ge Ge Ge Ga Ge Ga Ge Ge Ge Ge Ga Ge Ge Ge Ge Ge Ge Ge Ge Ge Ge, Pm, ×2, 22.23, +17.7
Ge Ge Ge Ge Ga Ge Ga Ge Ge Ge Ge Ge Ge Ge Ge Ge Ge Ge Ge Ge Ge Ge Ge Ge Ge Ge Ge Ge Ga Ge Ge Ge Ge Ga Ge Ge Ge Ge Ge Ge Ge Ge Ge Ge, Pm, ×2, 22.23, +17.4
Ge Ge Ge Ge Ga Ge Ge Ge Ge Ge Ge Ge Ge Ge Ge Ge Ge Ge Ge Ge Ge Ge Ge Ge Ge Ge Ga Ge Ga Ge Ge Ga Ge Ge Ge Ge Ge Ge Ge Ge Ge Ge Ge Ge, Pm, ×2, 22.23, +18.4
Ge Ge Ge Ge Ga Ge Ga Ge Ge Ga Ge Ge Ge Ge Ge Ge Ge Ge Ge Ge Ge Ge Ge Ge Ge Ge Ge Ge Ge Ge Ge Ga Ge Ge Ge Ge Ge Ge Ge Ge Ge Ge Ge Ge, Pm, ×2, 22.27, +18.0
Ge Ge Ge Ge Ge Ge Ga Ge Ge Ga Ge Ge Ge Ge Ge Ge Ge Ge Ge Ge Ge Ge Ge Ge Ge Ge Ge Ge Ga Ge Ge Ga Ge Ge Ge Ge Ge Ge Ge Ge Ge Ge Ge Ge, R3m, ×1, 22.21, +2.6
Ge Ge Ge Ge Ge Ge Ge Ge Ge Ga Ge Ga Ge Ga Ge Ge Ge Ge Ge Ge Ge Ge Ge Ge Ge Ge Ge Ge Ge Ge Ge Ge Ge Ga Ge Ge Ge Ge Ge Ge Ge Ge Ge Ge, Pm, ×2, 22.33, +21.0
Ge Ge Ge Ge Ga Ge Ge Ge Ge Ge Ge Ge Ge Ge Ge Ge Ge Ge Ge Ge Ge Ge Ge Ge Ge Ge Ge Ga Ge Ge Ge Ga Ge Ga Ge Ge Ge Ge Ge Ge Ge Ge Ge Ge, Pm, ×2, 22.30, +21.4
Ge Ge Ge Ga Ge Ge Ge Ge Ge Ga Ge Ge Ge Ge Ge Ge Ge Ge Ge Ge Ge Ge Ge Ge Ge Ge Ge Ge Ge Ge Ge Ga Ge Ga Ge Ge Ge Ge Ge Ge Ge Ge Ge Ge, Pm, ×2, 22.34, +22.6
Ge Ge Ge Ge Ga Ge Ge Ge Ge Ge Ge Ge Ge Ge Ge Ge Ge Ge Ge Ge Ge Ge Ge Ge Ge Ge Ga Ge Ge Ga Ge Ge Ge Ga Ge Ge Ge Ge Ge Ge Ge Ge Ge Ge, Pm, ×2, 22.25, +14.5
Ge Ge Ge Ge Ga Ge Ga Ge Ge Ge Ge Ge Ge Ge Ge Ge Ge Ge Ge Ge Ge Ge Ge Ge Ge Ge Ge Ge Ge Ge Ge Ga Ge Ga Ge Ge Ge Ge Ge Ge Ge Ge Ge Ge, Pm, ×2, 22.22, +12.3
Ge Ge Ge Ge Ge Ge Ga Ge Ge Ge Ge Ge Ge Ge Ge Ge Ge Ge Ge Ge Ge Ge Ge Ge Ge Ge Ge Ge Ga Ge Ge Ga Ge Ga Ge Ge Ge Ge Ge Ge Ge Ge Ge Ge, Pm, ×2, 22.24, +12.9
Ge Ge Ge Ge Ge Ge Ge Ge Ge Ge Ga Ga Ge Ge Ge Ge Ge Ge Ge Ge Ge Ge Ge Ge Ge Ge Ga Ge Ge Ge Ge Ge Ge Ga Ge Ge Ge Ge Ge Ge Ge Ge Ge Ge, Pm, ×2, 22.28, +17.1
Ge Ge Ge Ge Ge Ge Ge Ga Ge Ga Ge Ge Ge Ge Ge Ge Ge Ge Ge Ge Ge Ge Ge Ge Ge Ge Ge Ge Ga Ge Ge Ga Ge Ge Ge Ge Ge Ge Ge Ge Ge Ge Ge Ge, Pm, ×2, 22.33, +21.6
Ge Ge Ge Ge Ge Ge Ge Ge Ge Ga Ge Ge Ge Ge Ge Ge Ge Ge Ge Ge Ge Ge Ge Ge Ge Ge Ge Ge Ge Ge Ge Ga Ge Ga Ga Ge Ge Ge Ge Ge Ge Ge Ge Ge, Pm, ×2, 22.32, +19.9
Ge Ge Ge Ge Ge Ge Ge Ge Ge Ga Ge Ge Ga Ge Ge Ge Ge Ge Ge Ge Ge Ge Ge Ge Ge Ge Ge Ge Ge Ge Ge Ga Ge Ga Ge Ge Ge Ge Ge Ge Ge Ge Ge Ge, Pm, ×2, 22.33, +20.3
Ge Ge Ge Ge Ga Ge Ge Ge Ge Ga Ge Ge Ge Ge Ge Ge Ge Ge Ge Ge Ge Ge Ge Ge Ge Ge Ga Ge Ga Ge Ge Ge Ge Ge Ge Ge Ge Ge Ge Ge Ge Ge Ge Ge, Pm, ×2, 22.23, +17.2
Ge Ge Ge Ge Ge Ge Ge Ge Ge Ga Ge Ga Ge Ge Ge Ge Ge Ge Ge Ge Ge Ge Ge Ge Ge Ge Ge Ge Ge Ge Ge Ge Ge Ga Ge Ga Ge Ge Ge Ge Ge Ge Ge Ge, Pm, ×2, 22.33, +21.2
Ge Ge Ge Ge Ga Ge Ge Ge Ge Ge Ge Ge Ge Ge Ge Ge Ge Ge Ge Ge Ge Ge Ge Ge Ge Ge Ga Ge Ga Ge Ge Ge Ge Ga Ge Ge Ge Ge Ge Ge Ge Ge Ge Ge, Pm, ×2, 22.22, +14.9
Ge Ge Ge Ge Ga Ge Ga Ge Ge Ga Ge Ge Ge Ge Ge Ge Ge Ge Ge Ge Ge Ge Ge Ge Ge Ge Ge Ge Ge Ge Ge Ge Ge Ga Ge Ge Ge Ge Ge Ge Ge Ge Ge Ge, Pm, ×2, 22.23, +17.7
Ge Ge Ge Ge Ge Ge Ga Ge Ge Ga Ge Ge Ge Ge Ge Ge Ge Ge Ge Ge Ge Ge Ge Ge Ge Ge Ge Ge Ga Ge Ge Ge Ge Ga Ge Ge Ge Ge Ge Ge Ge Ge Ge Ge, Pm, ×2, 22.24, +13.7
Ge Ge Ge Ge Ge Ge Ga Ge Ge Ge Ge Ge Ge Ge Ge Ge Ge Ge Ge Ge Ge Ge Ge Ge Ge Ge Ge Ga Ge Ge Ge Ga Ge Ga Ge Ge Ge Ge Ge Ge Ge Ge Ge Ge, Pm, ×2, 22.31, +22.7
Ge Ge Ge Ge Ge Ge Ge Ge Ge Ga Ge Ge Ge Ge Ge Ge Ge Ge Ge Ge Ge Ge Ge Ge Ge Ge Ge Ge Ge Ge Ge Ga Ge Ga Ge Ge Ge Ge Ga Ge Ge Ge Ge Ge, Pm, ×2, 22.33, +21.3
Ge Ge Ge Ge Ge Ge Ge Ge Ge Ga Ge Ge Ge Ge Ge Ge Ge Ge Ge Ge Ge Ge Ge Ge Ge Ge Ge Ge Ge Ge Ge Ga Ge Ga Ge Ge Ga Ge Ge Ge Ge Ge Ge Ge, Pm, ×2, 22.34, +22.3
Ge Ge Ge Ge Ga Ge Ge Ge Ge Ge Ge Ge Ge Ge Ge Ge Ge Ge Ge Ge Ge Ge Ge Ge Ge Ge Ge Ge Ga Ge Ge Ga Ge Ga Ge Ge Ge Ge Ge Ge Ge Ge Ge Ge, Pm, ×2, 22.24, +12.7
Ge Ge Ge Ge Ga Ge Ge Ga Ge Ge Ge Ge Ge Ge Ge Ge Ge Ge Ge Ge Ge Ge Ge Ge Ge Ge Ga Ge Ge Ge Ge Ga Ge Ge Ge Ge Ge Ge Ge Ge Ge Ge Ge Ge, Pm, ×2, 22.21, +22.9, left the framework
Ge Ge Ge Ge Ge Ge Ga Ge Ge Ga Ge Ge Ge Ge Ge Ge Ge Ge Ge Ge Ge Ge Ge Ge Ge Ge Ga Ge Ga Ge Ge Ge Ge Ge Ge Ge Ge Ge Ge Ge Ge Ge Ge Ge, Pm, ×2, 22.20, +10.4
Ge Ge Ge Ge Ge Ge Ge Ge Ge Ge Ge Ga Ge Ge Ge Ge Ge Ge Ge Ge Ge Ge Ge Ge Ge Ge Ga Ge Ge Ge Ge Ge Ge Ga Ge Ge Ge Ge Ge Ge Ge Ge Ga Ge, Pm, ×2, 22.32, +22.9
Ge Ge Ge Ge Ge Ge Ge Ge Ge Ga Ge Ge Ge Ge Ge Ge Ge Ge Ge Ge Ge Ge Ge Ge Ge Ga Ge Ge Ge Ge Ge Ga Ge Ga Ge Ge Ge Ge Ge Ge Ge Ge Ge Ge, Pm, ×2, 22.34, +22.5
Ge Ge Ge Ge Ge Ge Ge Ge Ge Ga Ge Ge Ge Ge Ge Ge Ge Ge Ge Ge Ge Ge Ge Ge Ge Ge Ge Ge Ga Ga Ge Ga Ge Ge Ge Ge Ge Ge Ge Ge Ge Ge Ge Ge, Pm, ×2, 22.33, +22.2
Ga Ge Ge Ge Ge Ge Ge Ge Ge Ga Ge Ga Ge Ge Ge Ge Ge Ge Ge Ge Ge Ge Ge Ge Ge Ge Ge Ge Ge Ge Ge Ga Ge Ge Ge Ge Ge Ge Ge Ge Ge Ge Ge Ge, Pm, ×2, 22.34, +23.1
Ge Ge Ge Ge Ge Ge Ge Ge Ge Ge Ga Ga Ge Ge Ge Ge Ge Ge Ge Ge Ge Ge Ge Ge Ge Ge Ge Ge Ge Ge Ge Ga Ge Ga Ge Ge Ge Ge Ge Ge Ge Ge Ge Ge, Pm, ×2, 22.32, +17.7
Ge Ge Ge Ge Ga Ge Ge Ge Ge Ga Ge Ge Ge Ge Ge Ge Ge Ge Ge Ge Ge Ge Ge Ge Ge Ge Ge Ge Ga Ge Ge Ge Ge Ga Ge Ge Ge Ge Ge Ge Ge Ge Ge Ge, Pm, ×2, 22.23, +17.4
Ge Ge Ge Ge Ge Ge Ge Ge Ge Ge Ge Ga Ge Ge Ge Ge Ge Ge Ge Ge Ge Ge Ge Ge Ge Ge Ga Ge Ge Ge Ge Ge Ge Ga Ge Ga Ge Ge Ge Ge Ge Ge Ge Ge, Pm, ×2, 22.33, +22.7
Ge Ge Ge Ge Ga Ge Ga Ge Ge Ge Ge Ge Ge Ge Ge Ge Ge Ge Ge Ge Ge Ge Ge Ge Ge Ge Ga Ge Ge Ge Ge Ge Ge Ga Ge Ge Ge Ge Ge Ge Ge Ge Ge Ge, Pm, ×2, 22.21, +10.4
Ge Ge Ge Ga Ge Ge Ge Ge Ge Ge Ge Ga Ge Ge Ge Ge Ge Ge Ge Ge Ge Ge Ge Ge Ge Ge Ga Ge Ge Ge Ge Ge Ge Ga Ge Ge Ge Ge Ge Ge Ge Ge Ge Ge, Pm, ×2, 22.30, +20.5
Ge Ge Ge Ge Ge Ga Ga Ge Ge Ge Ge Ge Ge Ge Ge Ge Ge Ge Ge Ge Ge Ge Ge Ge Ge Ge Ga Ge Ge Ge Ge Ga Ge Ge Ge Ge Ge Ge Ge Ge Ge Ge Ge Ge, Pm, ×2, 22.27, +22.7
Ge Ge Ge Ge Ge Ge Ge Ge Ge Ga Ge Ge Ge Ge Ge Ge Ge Ge Ge Ge Ge Ge Ge Ge Ge Ge Ga Ge Ge Ge Ge Ge Ge Ga Ge Ga Ge Ge Ge Ge Ge Ge Ge Ge, Pm, ×2, 22.30, +21.9
Ge Ge Ge Ge Ga Ge Ge Ge Ge Ge Ge Ga Ge Ge Ge Ge Ge Ge Ge Ge Ge Ge Ge Ge Ge Ge Ge Ge Ga Ge Ge Ge Ge Ga Ge Ge Ge Ge Ge Ge Ge Ge Ge Ge, Pm, ×2, 22.25, +13.6
Ge Ge Ge Ge Ga Ge Ge Ge Ge Ga Ge Ga Ge Ge Ge Ge Ge Ge Ge Ge Ge Ge Ge Ge Ge Ge Ge Ge Ga Ge Ge Ge Ge Ge Ge Ge Ge Ge Ge Ge Ge Ge Ge Ge, Pm, ×2, 22.23, +12.7
Ge Ge Ge Ge Ga Ga Ge Ge Ge Ge Ge Ge Ge Ge Ge Ge Ge Ge Ge Ge Ge Ge Ge Ge Ge Ge Ge Ge Ge Ge Ge Ga Ge Ga Ge Ge Ge Ge Ge Ge Ge Ge Ge Ge, Pm, ×2, 22.29, +17.4
Ge Ge Ge Ge Ge Ge Ge Ge Ge Ge Ge Ga Ge Ge Ge Ge Ge Ge Ge Ge Ge Ge Ge Ge Ge Ga Ge Ge Ge Ge Ge Ga Ge Ga Ge Ge Ge Ge Ge Ge Ge Ge Ge Ge, Pm, ×2, 22.33, +19.9
Ge Ge Ge Ge Ga Ge Ge Ge Ga Ge Ge Ga Ge Ge Ge Ge Ge Ge Ge Ge Ge Ge Ge Ge Ge Ge Ga Ge Ge Ge Ge Ge Ge Ge Ge Ge Ge Ge Ge Ge Ge Ge Ge Ge, Pm, ×2, 22.29, +22.5
Ge Ge Ge Ge Ge Ge Ge Ge Ge Ga Ge Ga Ge Ge Ge Ge Ge Ge Ge Ge Ge Ge Ge Ge Ge Ge Ge Ge Ge Ge Ge Ga Ge Ga Ge Ge Ge Ge Ge Ge Ge Ge Ge Ge, R3m, ×1, 22.25, 0.0
Ge Ge Ge Ge Ga Ge Ge Ge Ge Ge Ge Ga Ge Ge Ge Ge Ge Ge Ge Ge Ge Ge Ge Ge Ge Ge Ge Ge Ga Ge Ge Ga Ge Ge Ge Ge Ge Ge Ge Ge Ge Ge Ge Ge, Pm, ×2, 22.22, +9.6
Ge Ge Ge Ge Ge Ga Ge Ge Ge Ga Ge Ge Ge Ge Ge Ge Ge Ge Ge Ge Ge Ge Ge Ge Ge Ge Ge Ge Ga Ge Ge Ge Ge Ga Ge Ge Ge Ge Ge Ge Ge Ge Ge Ge, Pm, ×2, 22.31, +22.9
Ge Ge Ge Ge Ge Ge Ge Ge Ge Ga Ge Ge Ge Ga Ge Ge Ge Ge Ge Ge Ge Ge Ge Ge Ge Ge Ga Ge Ge Ge Ge Ge Ge Ga Ge Ge Ge Ge Ge Ge Ge Ge Ge Ge, Pm, ×2, 22.30, +23.0
Ge Ge Ge Ge Ge Ge Ge Ge Ge Ga Ge Ga Ge Ge Ge Ge Ge Ge Ge Ge Ge Ge Ge Ge Ge Ge Ge Ge Ge Ge Ge Ga Ge Ge Ge Ge Ge Ge Ga Ge Ge Ge Ge Ge, Pm, ×2, 22.33, +21.7
Ge Ge Ge Ge Ge Ge Ge Ge Ge Ga Ge Ge Ge Ge Ga Ge Ge Ge Ge Ge Ge Ge Ge Ge Ge Ge Ge Ge Ge Ge Ge Ga Ge Ga Ge Ge Ge Ge Ge Ge Ge Ge Ge Ge, Pm, ×2, 22.34, +22.5
Ge Ge Ge Ge Ge Ge Ge Ge Ge Ga Ge Ga Ge Ge Ge Ge Ge Ge Ge Ge Ge Ge Ge Ge Ge Ge Ge Ge Ge Ge Ge Ge Ge Ga Ga Ge Ge Ge Ge Ge Ge Ge Ge Ge, Pm, ×2, 22.34, +22.6
Ge Ge Ge Ge Ge Ge Ga Ge Ge Ge Ge Ga Ge Ge Ge Ge Ge Ge Ge Ge Ge Ge Ge Ge Ge Ge Ge Ge Ga Ge Ge Ge Ge Ga Ge Ge Ge Ge Ge Ge Ge Ge Ge Ge, R3m, ×1, 22.24, +21.9
Ge Ge Ge Ge Ga Ge Ge Ge Ge Ge Ge Ga Ge Ge Ge Ge Ge Ge Ge Ge Ge Ge Ge Ge Ge Ge Ge Ga Ge Ge Ge Ge Ge Ga Ge Ge Ge Ge Ge Ge Ge Ge Ge Ge, Pm, ×2, 22.33, +21.6
Ge Ge Ge Ge Ge Ge Ge Ge Ge Ga Ge Ge Ge Ga Ge Ge Ge Ge Ge Ge Ge Ge Ge Ge Ge Ge Ge Ge Ge Ge Ge Ga Ge Ga Ge Ge Ge Ge Ge Ge Ge Ge Ge Ge, Pm, ×2, 22.32, +17.7
Ge Ge Ge Ga Ge Ge Ge Ge Ge Ge Ge Ga Ge Ge Ge Ge Ge Ge Ge Ge Ge Ge Ge Ge Ge Ge Ge Ge Ge Ge Ge Ga Ge Ga Ge Ge Ge Ge Ge Ge Ge Ge Ge Ge, Pm, ×2, 22.33, +20.3
Ge Ge Ge Ge Ga Ge Ge Ge Ge Ge Ge Ga Ge Ge Ge Ge Ge Ge Ge Ge Ge Ge Ge Ge Ge Ge Ge Ga Ge Ge Ge Ga Ge Ge Ge Ge Ge Ge Ge Ge Ge Ge Ge Ge, Pm, ×2, 22.29, +17.6
Ge Ge Ge Ge Ge Ge Ge Ge Ge Ga Ge Ge Ge Ge Ge Ge Ge Ge Ge Ge Ge Ge Ge Ge Ge Ge Ge Ge Ge Ge Ge Ga Ge Ga Ge Ga Ge Ge Ge Ge Ge Ge Ge Ge, Pm, ×2, 22.31, +17.0
Ge Ge Ge Ge Ge Ge Ge Ge Ge Ge Ge Ga Ge Ge Ge Ge Ge Ge Ge Ge Ge Ge Ge Ge Ge Ge Ge Ge Ge Ge Ge Ga Ge Ga Ga Ge Ge Ge Ge Ge Ge Ge Ge Ge, Pm, ×2, 22.33, +22.4
Ge Ge Ge Ge Ga Ge Ge Ge Ge Ge Ge Ga Ge Ge Ge Ge Ge Ge Ge Ge Ge Ge Ge Ge Ge Ge Ge Ge Ge Ge Ga Ge Ge Ga Ge Ge Ge Ge Ge Ge Ge Ge Ge Ge, Pm, ×2, 22.31, +21.8
Ge Ge Ge Ge Ga Ge Ge Ge Ge Ge Ga Ge Ge Ge Ge Ge Ge Ge Ge Ge Ge Ge Ge Ge Ge Ge Ga Ge Ga Ge Ge Ge Ge Ge Ge Ge Ge Ge Ge Ge Ge Ge Ge Ge, Pm, ×2, 22.26, +22.8
Ge Ge Ge Ge Ga Ge Ge Ge Ge Ge Ge Ga Ge Ge Ge Ge Ge Ge Ge Ge Ge Ge Ge Ge Ge Ge Ge Ga Ga Ge Ge Ge Ge Ge Ge Ge Ge Ge Ge Ge Ge Ge Ge Ge, Pm, ×2, 22.26, +19.4
Ge Ge Ge Ge Ga Ga Ga Ge Ge Ge Ge Ge Ge Ge Ge Ge Ge Ge Ge Ge Ge Ge Ge Ge Ge Ge Ge Ge Ge Ge Ge Ga Ge Ge Ge Ge Ge Ge Ge Ge Ge Ge Ge Ge, Pm, ×2, 22.27, +23.0
Ge Ge Ge Ge Ge Ge Ge Ge Ge Ge Ge Ga Ge Ge Ge Ge Ge Ge Ge Ge Ge Ge Ge Ge Ge Ge Ge Ge Ge Ge Ge Ga Ga Ga Ge Ge Ge Ge Ge Ge Ge Ge Ge Ge, Pm, ×2, 22.30, +17.0
Ge Ge Ge Ge Ge Ge Ge Ge Ge Ge Ge Ga Ge Ge Ge Ge Ge Ge Ge Ge Ge Ge Ge Ge Ge Ge Ga Ge Ga Ge Ge Ge Ge Ga Ge Ge Ge Ge Ge Ge Ge Ge Ge Ge, Pm, ×2, 22.27, +18.0
Ge Ge Ge Ge Ga Ge Ge Ge Ge Ge Ge Ga Ge Ge Ge Ge Ge Ge Ge Ge Ge Ge Ge Ge Ge Ge Ga Ge Ge Ge Ge Ge Ge Ga Ge Ge Ge Ge Ge Ge Ge Ge Ge Ge, R3m, ×1, 22.22, +2.6
Ge Ge Ge Ge Ge Ge Ga Ge Ge Ge Ga Ge Ge Ge Ge Ge Ge Ge Ge Ge Ge Ge Ge Ge Ge Ge Ge Ge Ge Ge Ge Ga Ge Ga Ge Ge Ge Ge Ge Ge Ge Ge Ge Ge, Pm, ×2, 22.30, +21.5
Ge Ge Ge Ge Ga Ge Ga Ge Ge Ge Ge Ga Ge Ge Ge Ge Ge Ge Ge Ge Ge Ge Ge Ge Ge Ge Ge Ge Ga Ge Ge Ge Ge Ge Ge Ge Ge Ge Ge Ge Ge Ge Ge Ge, Pm, ×2, 22.24, +18.4
Ge Ge Ge Ge Ge Ge Ge Ge Ge Ga Ge Ga Ge Ge Ge Ge Ge Ge Ge Ge Ga Ge Ge Ge Ge Ge Ge Ge Ge Ge Ge Ge Ge Ga Ge Ge Ge Ge Ge Ge Ge Ge Ge Ge, Pm, ×2, 22.33, +22.3
Ge Ge Ge Ge Ga Ge Ge Ge Ge Ga Ge Ga Ge Ge Ge Ge Ge Ge Ge Ge Ge Ge Ge Ge Ge Ge Ga Ge Ge Ge Ge Ge Ge Ge Ge Ge Ge Ge Ge Ge Ge Ge Ge Ge, Pm, ×2, 22.25, +12.9
Ge Ge Ge Ge Ge Ge Ge Ge Ga Ge Ge Ga Ge Ge Ge Ge Ge Ge Ge Ge Ge Ge Ge Ge Ge Ge Ge Ge Ge Ge Ge Ga Ge Ga Ge Ge Ge Ge Ge Ge Ge Ge Ge Ge, Pm, ×2, 22.33, +21.7
Ge Ge Ge Ge Ge Ge Ge Ge Ge Ga Ge Ga Ge Ge Ge Ge Ge Ge Ge Ge Ge Ge Ge Ge Ge Ge Ge Ge Ge Ge Ge Ga Ga Ge Ge Ge Ge Ge Ge Ge Ge Ge Ge Ge, Pm, ×2, 22.34, +21.2
Ge Ge Ge Ge Ge Ge Ge Ge Ge Ga Ge Ge Ge Ge Ge Ge Ga Ge Ge Ge Ge Ge Ge Ge Ge Ge Ge Ge Ga Ge Ge Ga Ge Ge Ge Ge Ge Ge Ge Ge Ge Ge Ge Ge, Pm, ×2, 22.31, +21.8
Ge Ge Ge Ge Ge Ge Ga Ge Ge Ge Ge Ga Ge Ge Ge Ge Ge Ge Ge Ge Ge Ge Ge Ge Ge Ge Ge Ge Ge Ge Ge Ga Ge Ga Ge Ge Ge Ge Ge Ge Ge Ge Ge Ge, Pm, ×2, 22.25, +12.5
Ge Ge Ge Ge Ge Ge Ge Ga Ge Ga Ge Ga Ge Ge Ge Ge Ge Ge Ge Ge Ge Ge Ge Ge Ge Ge Ge Ge Ge Ge Ge Ga Ge Ge Ge Ge Ge Ge Ge Ge Ge Ge Ge Ge, Pm, ×2, 22.34, +19.7
Ge Ge Ge Ge Ge Ge Ge Ge Ge Ge Ge Ga Ge Ge Ge Ge Ge Ge Ge Ge Ga Ge Ge Ge Ge Ge Ge Ge Ge Ge Ge Ga Ge Ga Ge Ge Ge Ge Ge Ge Ge Ge Ge Ge, Pm, ×2, 22.34, +22.6
Ge Ge Ge Ge Ge Ge Ga Ge Ge Ga Ge Ga Ge Ge Ge Ge Ge Ge Ge Ge Ge Ge Ge Ge Ge Ge Ge Ge Ge Ge Ge Ga Ge Ge Ge Ge Ge Ge Ge Ge Ge Ge Ge Ge, Pm, ×2, 22.24, +9.0
Ge Ge Ge Ge Ge Ge Ge Ge Ga Ga Ge Ga Ge Ge Ge Ge Ge Ge Ge Ge Ge Ge Ge Ge Ge Ge Ge Ge Ge Ge Ge Ge Ge Ga Ge Ge Ge Ge Ge Ge Ge Ge Ge Ge, Pm, ×2, 22.33, +21.3
Ge Ge Ge Ge Ge Ge Ge Ge Ge Ge Ge Ga Ge Ge Ge Ge Ge Ge Ge Ge Ge Ge Ge Ge Ge Ge Ge Ge Ge Ga Ge Ga Ge Ga Ge Ge Ge Ge Ge Ge Ge Ge Ge Ge, Pm, ×2, 22.32, +17.7
Ge Ge Ge Ge Ga Ge Ge Ge Ge Ga Ge Ga Ge Ge Ge Ge Ge Ge Ge Ge Ge Ge Ge Ge Ge Ge Ge Ge Ge Ge Ge Ge Ge Ga Ge Ge Ge Ge Ge Ge Ge Ge Ge Ge, Pm, ×2, 22.24, +9.0
Ge Ge Ge Ge Ga Ge Ge Ge Ge Ge Ga Ge Ge Ge Ge Ge Ge Ge Ge Ge Ge Ge Ge Ge Ge Ge Ge Ge Ge Ge Ge Ga Ge Ga Ge Ge Ge Ge Ge Ge Ge Ge Ge Ge, Pm, ×2, 22.31, +22.8
Ge Ge Ge Ge Ga Ge Ge Ge Ge Ge Ge Ga Ge Ge Ge Ge Ge Ge Ge Ge Ge Ge Ge Ge Ge Ge Ga Ge Ge Ge Ge Ge Ge Ge Ga Ge Ge Ge Ge Ge Ge Ge Ge Ge, Pm, ×2, 22.29, +22.4
Ge Ge Ge Ge Ge Ge Ge Ge Ge Ga Ge Ga Ge Ge Ge Ge Ge Ge Ge Ge Ge Ge Ge Ge Ge Ge Ge Ge Ge Ga Ge Ga Ge Ge Ge Ge Ge Ge Ge Ge Ge Ge Ge Ge, Pm, ×2, 22.34, +20.1
Ge Ge Ge Ge Ge Ga Ge Ge Ge Ga Ge Ge Ge Ge Ge Ge Ge Ge Ge Ge Ge Ge Ge Ge Ge Ge Ge Ge Ge Ge Ge Ga Ge Ga Ge Ge Ge Ge Ge Ge Ge Ge Ge Ge, Pm, ×2, 22.30, +12.7
Ge Ge Ge Ge Ge Ge Ge Ge Ge Ga Ge Ga Ge Ge Ge Ge Ge Ge Ge Ge Ge Ge Ge Ge Ge Ge Ge Ge Ge Ga Ge Ge Ge Ga Ge Ge Ge Ge Ge Ge Ge Ge Ge Ge, Pm, ×2, 22.30, +12.7
Ge Ge Ge Ge Ge Ge Ge Ge Ge Ge Ge Ga Ge Ge Ge Ge Ge Ge Ge Ge Ge Ge Ge Ge Ge Ge Ge Ge Ga Ge Ge Ga Ge Ga Ge Ge Ge Ge Ge Ge Ge Ge Ge Ge, Pm, ×2, 22.25, +12.6
Ge Ge Ge Ge Ga Ge Ge Ge Ge Ge Ge Ga Ge Ge Ge Ge Ge Ge Ge Ge Ge Ge Ge Ge Ge Ge Ge Ge Ge Ge Ge Ga Ge Ga Ge Ge Ge Ge Ge Ge Ge Ge Ge Ge, Pm, ×2, 22.23, +4.7
Ge Ge Ge Ge Ge Ge Ge Ge Ge Ge Ge Ga Ge Ge Ge Ge Ge Ge Ge Ge Ge Ge Ge Ge Ge Ge Ga Ge Ge Ge Ga Ge Ge Ga Ge Ge Ge Ge Ge Ge Ge Ge Ge Ge, Pm, ×2, 22.31, +21.8
Ge Ge Ge Ge Ga Ge Ge Ge Ge Ga Ge Ga Ge Ge Ge Ge Ge Ge Ge Ge Ge Ge Ge Ge Ge Ge Ge Ge Ge Ge Ge Ga Ge Ge Ge Ge Ge Ge Ge Ge Ge Ge Ge Ge, Pm, ×2, 22.25, +12.6
Ge Ge Ge Ge Ge Ge Ga Ge Ge Ga Ge Ge Ge Ge Ge Ge Ge Ge Ge Ge Ge Ge Ge Ge Ge Ge Ge Ge Ge Ge Ge Ga Ge Ge Ge Ga Ge Ge Ge Ge Ge Ge Ge Ge, Pm, ×2, 22.28, +17.1

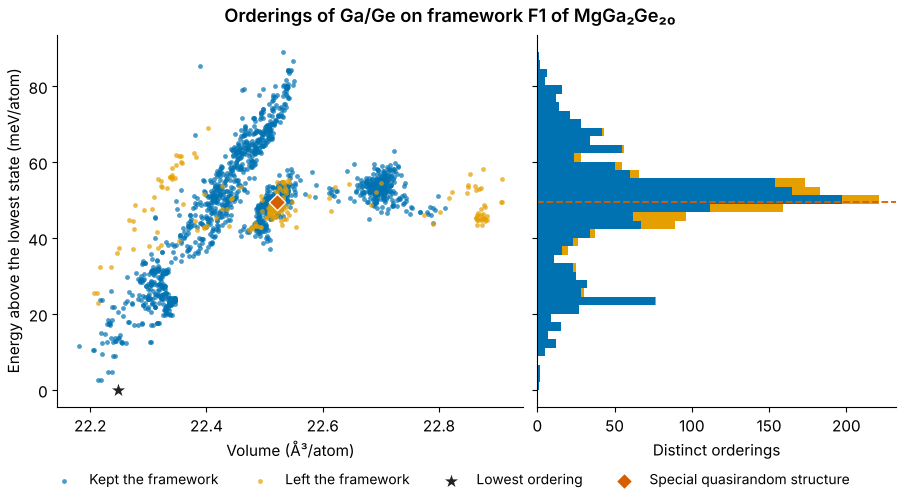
A sample of 1,671 orderings of Ga/Ge in the 46-atom cell of framework F1, weighted towards low energies, lies from 0.0 to +89.2 meV/atom once relaxed. The special quasirandom structure lies at +49.6. In 196 the atoms left the framework.
